# The vibrations of V2Fe5Te2S8

The nominal charges in V2Fe5Te2S8 are V +5, Fe +2, Te -2 and S -2. These are the harmonic vibrations of its low states, in a learned interatomic potential.

## S1, at 0.0 meV/atom

Harmonic phonons, in a supercell of 68 atoms: the mean frequency is 6.51 THz and the highest 11.99 THz.
At Γ, in THz: 0.00 0.00 0.00 1.85 2.02 2.09 2.25 3.05 3.06 3.07 3.37 3.47 3.65 3.77 4.04 4.09 4.42 4.63 5.17 5.23 5.40 5.46 5.72 5.86 6.18 6.24 6.77 6.78 6.92 6.95 7.20 7.92 7.95 8.28 8.31 8.87 8.88 8.93 9.07 9.22 9.28 9.30 9.32 9.74 9.80 10.15 10.25 10.82 10.92 11.89 11.99
At the few wave vectors tested for instability, no mode lies below 0.3i THz.
The zero-point energy is 40.4 meV/atom. The vibrational free energy is -1.9 meV/atom at 300 K and -272.2 at 900 K, with entropies of 3.38 and 6.54 k per atom.

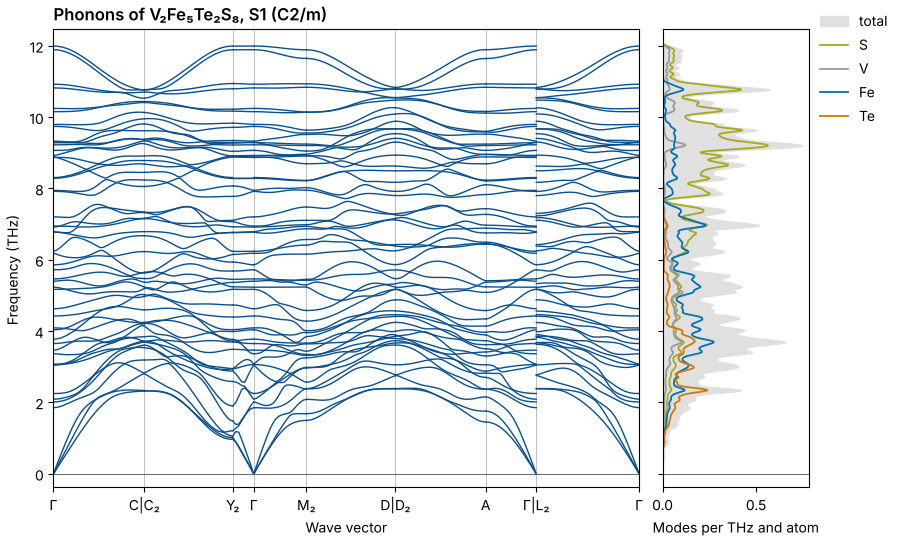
The phonon dispersion of S1, the lowest state, and its density of states by element, from finite displacements in a supercell of 816 atoms in the learned potential, with no splitting of longitudinal and transverse optical modes at Γ. No branch is imaginary. The top tenth of the frequency range, which ends near 12.0 THz, is 67% S and 23% V by kinetic energy, and the lowest 15% of the modes are 43% Te, 32% Fe and 18% S.

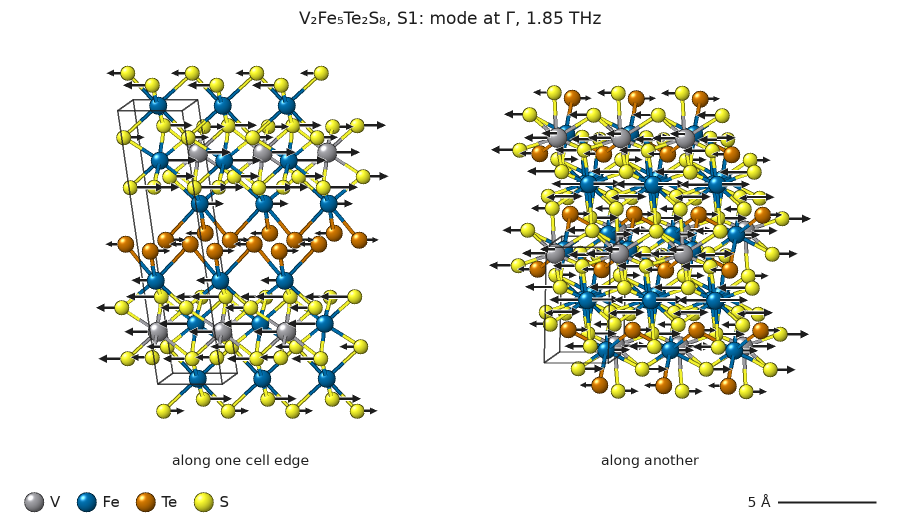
The lowest optical mode at Γ, in S1: 1.85 THz (62 cm⁻¹). By kinetic energy it is 36% Fe, 36% S, 17% V and 11% Te. The arrows give the atoms' displacements, much enlarged and seen along two edges of the cell. Those under 15% of the largest are left out.

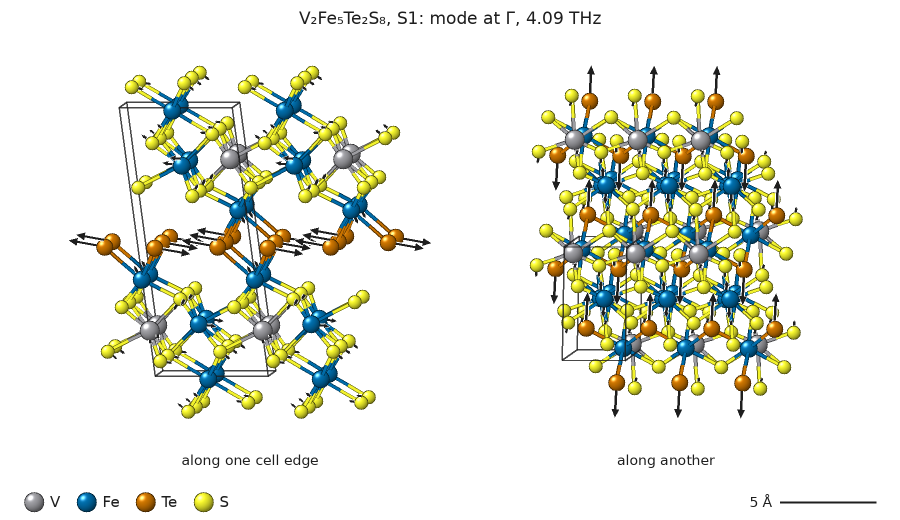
The mode at Γ in which Te carries most of the motion, in S1: 4.09 THz (136 cm⁻¹). By kinetic energy it is 89% Te. The arrows give the atoms' displacements, much enlarged and seen along two edges of the cell. Those under 15% of the largest are left out.

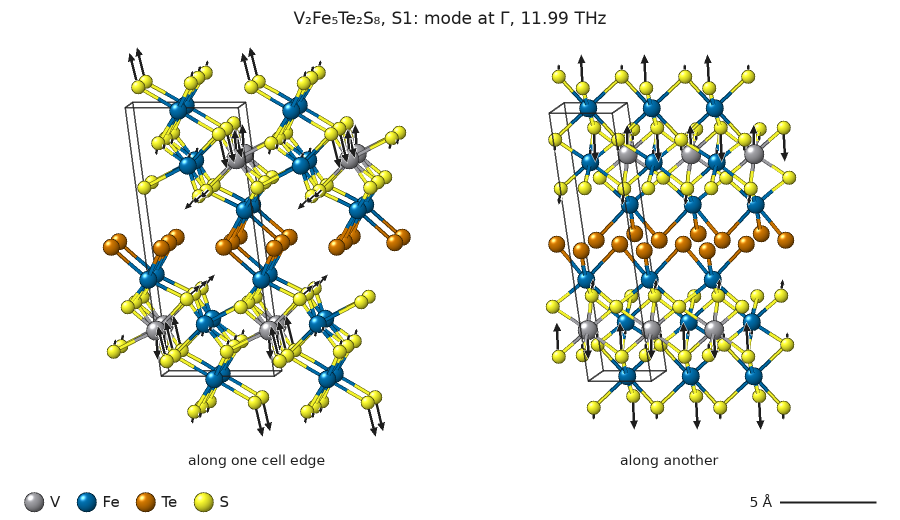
The highest mode at Γ, in S1: 11.99 THz (400 cm⁻¹). By kinetic energy it is 59% S and 37% V. The arrows give the atoms' displacements, much enlarged and seen along two edges of the cell. Those under 15% of the largest are left out.

## S23, at +7.3 meV/atom

Harmonic phonons, in a supercell of 68 atoms: the mean frequency is 6.48 THz and the highest 12.87 THz.
At the few wave vectors tested for instability, no mode lies below 0.3i THz.
The zero-point energy is 40.2 meV/atom. The vibrational free energy is -3.0 meV/atom at 300 K and -275.7 at 900 K, with entropies of 3.43 and 6.59 k per atom.

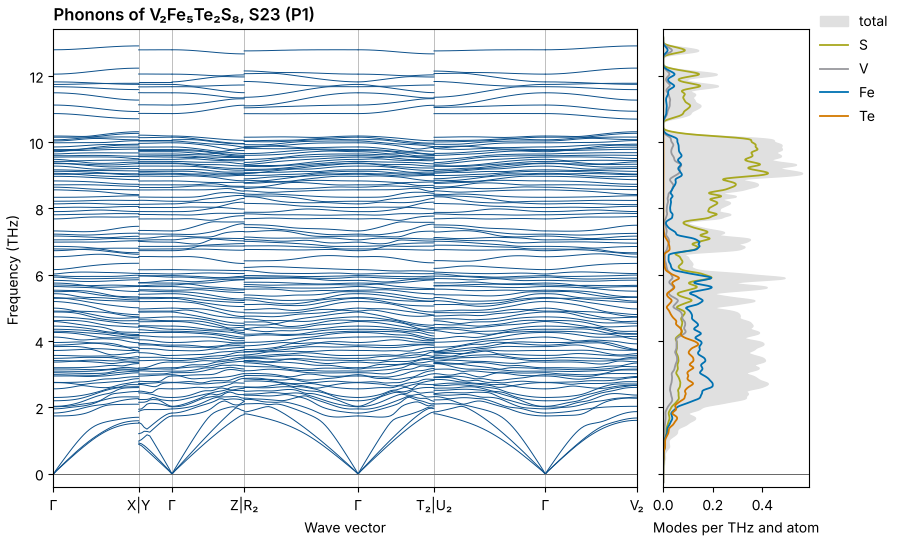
The phonon dispersion of S23, at +7.3 meV/atom, and its density of states by element, from finite displacements in a supercell of 1088 atoms in the learned potential, with no splitting of longitudinal and transverse optical modes at Γ. No branch is imaginary. The top tenth of the frequency range, which ends near 12.9 THz, is 66% S, 19% Fe and 15% V by kinetic energy, and the lowest 15% of the modes are 43% Fe, 29% Te and 19% S.

## S49, at +11.2 meV/atom

Harmonic phonons, in a supercell of 68 atoms: the mean frequency is 6.66 THz and the highest 12.60 THz.
At the few wave vectors tested for instability, no mode lies below 0.3i THz.
The zero-point energy is 41.3 meV/atom. The vibrational free energy is 0.5 meV/atom at 300 K and -265.4 at 900 K, with entropies of 3.30 and 6.46 k per atom.

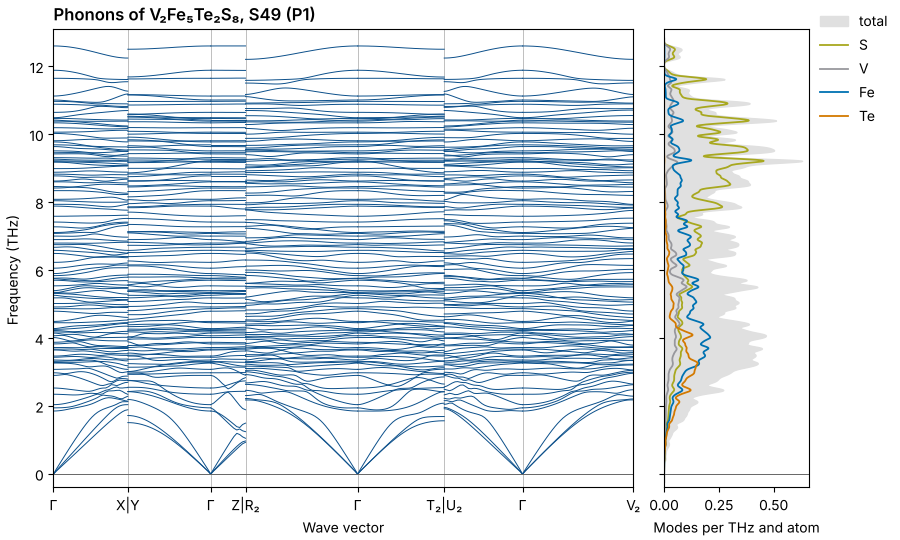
The phonon dispersion of S49, at +11.2 meV/atom, and its density of states by element, from finite displacements in a supercell of 1088 atoms in the learned potential, with no splitting of longitudinal and transverse optical modes at Γ. No branch is imaginary. The top tenth of the frequency range, which ends near 12.6 THz, is 66% S and 24% V by kinetic energy, and the lowest 15% of the modes are 41% Te, 33% Fe and 18% S.
